# The electronic properties of each polymorph of Lu2Cr3I12F3

The nominal charges in Lu2Cr3I12F3 are Lu +3, Cr +3, I -1 and F -1. A search with a learned interatomic potential found its low states, of which a few were chosen to stand for the rest. The states were relaxed in DFT (VASP 6.6.1, r²SCAN+rVV10, PAW, a cutoff of 600 eV, no spin-orbit coupling and no U), keeping their symmetry. They were picked by the potential's energies, as the lowest states of the close polymorphs and of some unlike ones, so some low states are left out. The relaxations used a coarser k-mesh than the final energies and bands. Spins started parallel, so other magnetic orders weren't tried here. A structure is given by its space group, its conventional cell in Å and degrees, and one atom of each site, with its Wyckoff position and fractional coordinates. Wave vectors and meshes refer to the primitive cell that was calculated, which isn't always the one printed. An atom's neighbours are those within 1.2 times the distance of its nearest, with each distance scaled by the two atoms' covalent radii, and any within the sum of those radii.

The states, with their space group (at a looser tolerance than in the listed structures), their energy in meV per atom above the lowest in DFT and in the learned potential, their volume in Å³/atom, and their r²SCAN+rVV10 gap in eV:
S1 (an ordered state), C2/m: 0.0, 0.0, 34.44, 1.28, spin-polarised
S2 (an ordered state), P-1: +2.6, +2.5, 34.56, 1.35, spin-polarised
S3 (an ordered state), P-1: +4.8, +4.2, 35.12, 1.43, spin-polarised
S8 (an ordered state), Cm: +5.4, +5.5, 34.70, 1.34, spin-polarised
S4 (an ordered state), P1: +5.7, +5.0, 34.76, 1.35, spin-polarised
S6 (an ordered state), P1: +5.9, +5.2, 34.91, 1.36, spin-polarised
S5 (an ordered state), P1: +6.0, +5.1, 34.73, 1.37, spin-polarised
S15 (an ordered state), Cm: +6.1, +6.2, 34.12, 1.43, spin-polarised
S13 (an ordered state), P1: +6.2, +6.0, 34.49, 1.46, spin-polarised
S7 (an ordered state), P1: +6.3, +5.4, 34.57, 1.43, not fully relaxed, spin-polarised
S699 (an ordered state), P-1: +22.9, +25.8, 31.32, 1.08, spin-polarised
S1450 (an ordered state), P1: +35.9, +34.5, 36.10, 1.10, spin-polarised

The polymorphs in DFT, with the static energy of the lowest state calculated for each, in meV per atom above the lowest of all and then against the competing mixture:
S1: 0.0, +78.1
S2: +2.6, +80.7
S3: +4.8, +82.9
S8: +5.4, +83.5
S4: +5.7, +83.8
S6: +5.9, +84.0
S5: +6.0, +84.0
S15: +6.1, +84.2
S13: +6.2, +84.2
S7: +6.3, +84.3
S699: +22.9, +101.0
S1450: +35.9, +114.0
In static DFT Lu2Cr3I12F3 lies 78.1 meV/atom above CrI3, LuF3 and LuI3, which are DFT's lowest mixture of the solids that the potential put in a mixture at any temperature. With the potential's free energies shifted by DFT, the lowest polymorph with DFT and its free energy above the products in meV per atom are S1 at +76.2 at 100 K, S1 at +73.2 at 300 K, S1 at +70.9 at 450 K, S1 at +68.5 at 600 K and S1 at +63.8 at 900 K. On that basis, at 100, 300, 450, 600 and 900 K Lu2Cr3I12F3 is unstable, and would split into CrI3, LuF3 and LuI3.

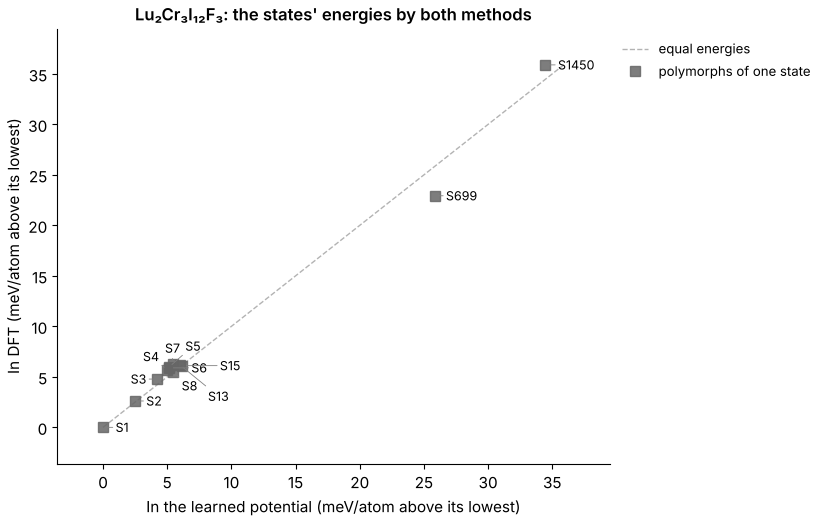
The static energies of the 12 states calculated in r²SCAN+rVV10 against the learned potential's, by polymorph. Both put S1 lowest. After a common shift the two differ by 1.0 meV/atom, as a root mean square.

## Each polymorph's properties

The polymorphs' properties are for static structures, with no thermal expansion and no shift of the gap by vibrations.

Polymorph S1, which is taken as one ordered structure:
volume: 34.44 Å³/atom
r²SCAN+rVV10 gap: 1.281 eV
r²SCAN+rVV10 direct gap: 1.281 eV
net moment: 0.450 μB/atom
mean inverse hole mass: 0.78 per electron mass
mean inverse electron mass: 0.56 per electron mass

Polymorph S2, which is taken as one ordered structure:
volume: 34.56 Å³/atom
r²SCAN+rVV10 gap: 1.348 eV
r²SCAN+rVV10 direct gap: 1.349 eV
net moment: 0.450 μB/atom
mean inverse hole mass: 0.83 per electron mass
mean inverse electron mass: 0.47 per electron mass

Polymorph S3, which is taken as one ordered structure:
volume: 35.12 Å³/atom
r²SCAN+rVV10 gap: 1.425 eV
r²SCAN+rVV10 direct gap: 1.428 eV
net moment: 0.450 μB/atom
mean inverse hole mass: 0.57 per electron mass
mean inverse electron mass: 0.07 per electron mass

Polymorph S8, which is taken as one ordered structure:
volume: 34.70 Å³/atom
r²SCAN+rVV10 gap: 1.341 eV
r²SCAN+rVV10 direct gap: 1.354 eV
net moment: 0.450 μB/atom
mean inverse hole mass: 0.74 per electron mass
mean inverse electron mass: 0.30 per electron mass

Polymorph S4, which is taken as one ordered structure:
volume: 34.76 Å³/atom
r²SCAN+rVV10 gap: 1.348 eV
r²SCAN+rVV10 direct gap: 1.352 eV
net moment: 0.450 μB/atom
mean inverse hole mass: 0.61 per electron mass
mean inverse electron mass: 0.48 per electron mass

Polymorph S6, which is taken as one ordered structure:
volume: 34.91 Å³/atom
r²SCAN+rVV10 gap: 1.361 eV
r²SCAN+rVV10 direct gap: 1.362 eV
net moment: 0.450 μB/atom
mean inverse hole mass: 0.58 per electron mass
mean inverse electron mass: 0.46 per electron mass

Polymorph S5, which is taken as one ordered structure:
volume: 34.73 Å³/atom
r²SCAN+rVV10 gap: 1.371 eV
r²SCAN+rVV10 direct gap: 1.375 eV
net moment: 0.450 μB/atom
mean inverse hole mass: 0.80 per electron mass
mean inverse electron mass: 0.28 per electron mass

Polymorph S15, which is taken as one ordered structure:
volume: 34.12 Å³/atom
r²SCAN+rVV10 gap: 1.428 eV
r²SCAN+rVV10 direct gap: 1.433 eV
net moment: 0.450 μB/atom

Polymorph S13, which is taken as one ordered structure:
volume: 34.49 Å³/atom
r²SCAN+rVV10 gap: 1.456 eV
r²SCAN+rVV10 direct gap: 1.476 eV
net moment: 0.450 μB/atom
mean inverse hole mass: 0.50 per electron mass
mean inverse electron mass: 0.12 per electron mass

Polymorph S7, which is taken as one ordered structure:
volume: 34.57 Å³/atom
r²SCAN+rVV10 gap: 1.429 eV
r²SCAN+rVV10 direct gap: 1.429 eV
net moment: 0.450 μB/atom
mean inverse hole mass: 0.54 per electron mass
mean inverse electron mass: -0.01 per electron mass (negative, so the band's curvature isn't resolved)

Polymorph S699, which is taken as one ordered structure:
volume: 31.32 Å³/atom
r²SCAN+rVV10 gap: 1.084 eV
r²SCAN+rVV10 direct gap: 1.106 eV
net moment: 0.450 μB/atom
mean inverse hole mass: 0.99 per electron mass
mean inverse electron mass: 0.24 per electron mass

Polymorph S1450, which is taken as one ordered structure:
volume: 36.10 Å³/atom
r²SCAN+rVV10 gap: 1.100 eV
r²SCAN+rVV10 direct gap: 1.107 eV
net moment: 0.450 μB/atom
mean inverse hole mass: 0.52 per electron mass
mean inverse electron mass: 0.27 per electron mass

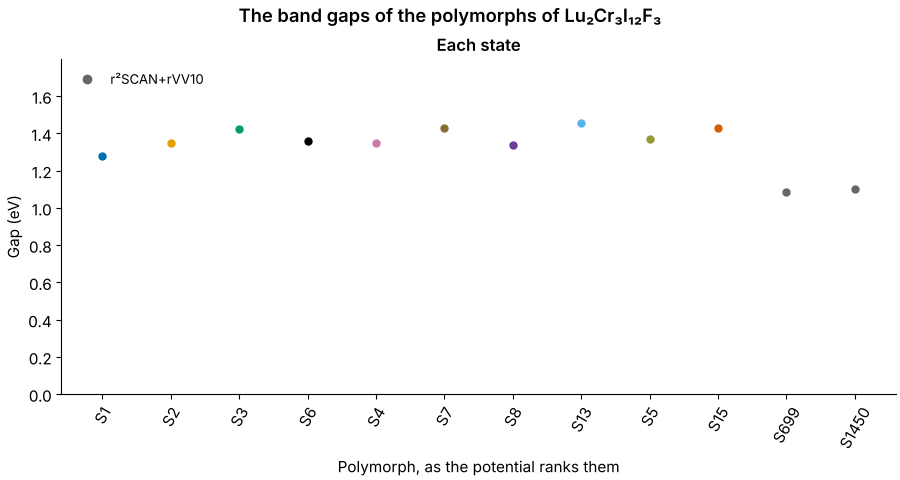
The gaps of each polymorph's states that have DFT; in r²SCAN+rVV10 S1 has 1.28 eV.

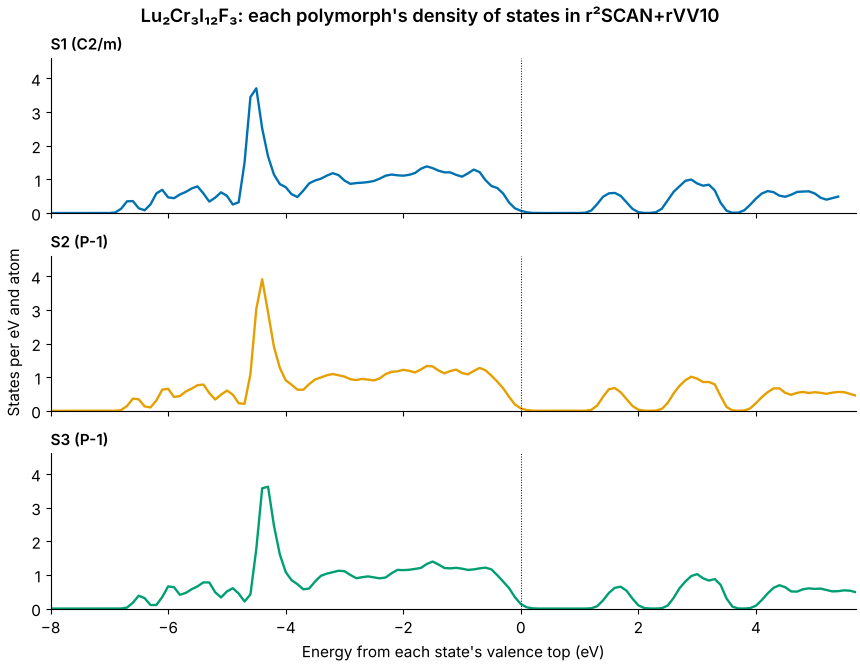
The density of states of S1, S2 and S3, the lowest 3 polymorphs in the potential at 300 K that have DFT. Each state's valence top is put at 0, and each is smeared by 0.1 eV.
